# The search for the structures of Rb3Er2Cl3O12

The nominal charges in Rb3Er2Cl3O12 are Rb +1, Er +3, Cl +5 and O -2. A search relaxed 39911 starts, in cells of up to 60 atoms, and found 4666 distinct states, numbered from the lowest. These energies come from a learned interatomic potential, not from DFT, and are for static structures at zero pressure. They are in meV per atom above the lowest state. A structure is given by its space group, its conventional cell in Å and degrees, and one atom of each site, with its Wyckoff position and fractional coordinates. Wave vectors and meshes refer to the primitive cell that was calculated, which isn't always the one printed. An atom's neighbours are those within 1.2 times the distance of its nearest, with each distance scaled by the two atoms' covalent radii, and any within the sum of those radii.

## The course of the search

Of the states, 28 lie within 5 meV/atom of the lowest, 76 within 10, 354 within 25, 1514 within 50 and 2932 within 100. After the first search, 3 more lineages each began from starts of their own, and then all were merged. Before the merger the first search ended at +0.1 meV/atom, and the others at +17.6, +6.3 and +15.7. No start reached the lowest state directly: it came from changing or reordering another, so a lower state may well exist. Within 50 meV/atom of it, starts reached 1514 states, 1073 of them only once and 132 twice. By the Chao1 estimate about 4324 more in that range were missed.

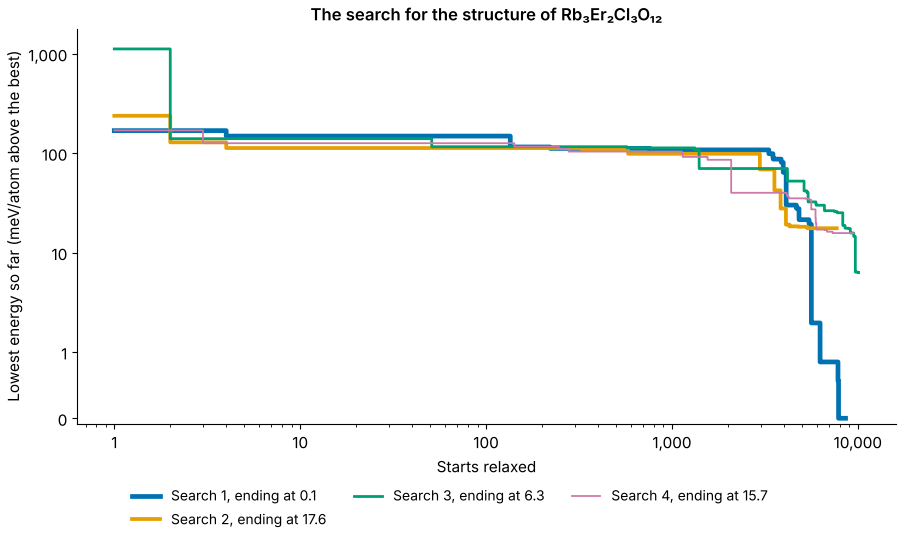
The lowest energy against the number of starts in 4 independent searches, which ended at 0.1, 17.6, 6.3 and 15.7 meV/atom above the lowest state. The curves use each state's final energy, so a curve can fall below the end that its search recorded. They were then merged, and 3,960 more starts, not shown, lowered it by 0.1 meV/atom. The energy axis is linear up to 1 meV/atom and logarithmic above.

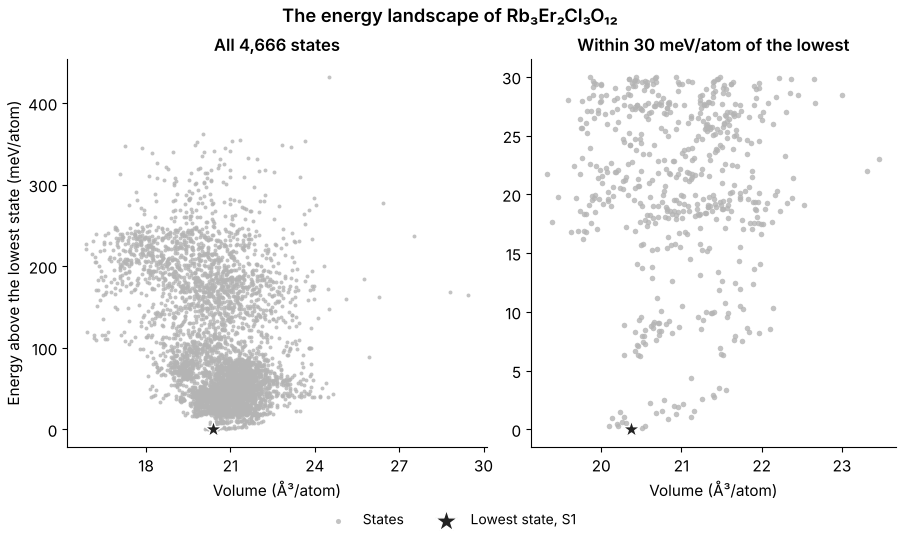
The energy and volume of the 4,666 states that the search relaxed fully, of which 554 lie within 30 meV/atom of the lowest. The lowest, S1, has space group P1 and 20.38 Å³/atom. Only the lower starts were followed to the end, so high states are under-counted.

## The low-lying structures

S1, with 40 atoms in the cell that was calculated:
P1; a 6.269, b 6.294, c 20.794, α 95.7, β 93.3, γ 90.1
Rb 0.517 0.894 0.372
Rb 0.981 0.829 0.196
Rb 0.834 0.290 0.857
Rb 0.032 0.387 0.362
Rb 0.365 0.803 0.867
Rb 0.505 0.341 0.203
Er 0.919 0.291 0.065
Er 0.428 0.344 0.997
Er 0.851 0.844 0.981
Er 0.496 0.791 0.081
Cl 0.533 0.390 0.360
Cl 0.868 0.786 0.849
Cl 0.013 0.885 0.355
Cl 0.332 0.301 0.863
Cl 0.478 0.845 0.212
Cl 0.008 0.331 0.200
O 0.063 0.541 0.999
O 0.631 0.467 0.086
O 0.188 0.556 0.063
O 0.522 0.480 0.670
O 0.553 0.500 0.728
O 0.547 0.682 0.981
O 0.303 0.177 0.493
O 0.731 0.449 0.542
O 0.133 0.773 0.699
O 0.717 0.940 0.518
O 0.890 0.424 0.512
O 0.029 0.272 0.716
O 0.160 0.078 0.999
O 0.798 0.954 0.080
O 0.285 0.095 0.063
O 0.575 0.015 0.724
O 0.548 0.001 0.665
O 0.718 0.169 0.975
O 0.902 0.932 0.537
O 0.311 0.694 0.555
O 0.997 0.240 0.658
O 0.315 0.196 0.552
O 0.301 0.678 0.497
O 0.963 0.733 0.670
Rb has 1 to 3 O at 2.75–3.53 Å (uncounted ones from 3.37); Er has 5 to 7 O at 2.15–2.60 Å (uncounted ones from 2.61); O–O contacts of 1.21–1.51 Å.
Volume 20.38 Å³/atom. Energy 0.0 meV/atom.
By those neighbours, the Rb polyhedra share corners with one another and form isolated groups and chains; the Er polyhedra share corners, edges and faces with one another and form sheets; no two Cl share an anion. All the bonds between cations and anions together form isolated groups, chains and sheets.

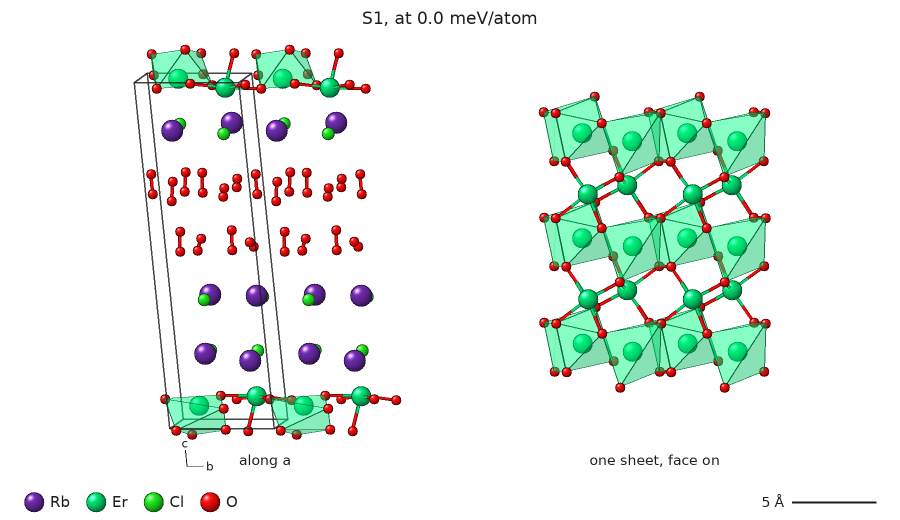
S1, at 0.0 meV/atom, seen along a (left) and as one sheet, face on (right), with its conventional cell outlined. Polyhedra are drawn round Er where four to nine neighbours enclose it, and the bonds of Rb are left out.

S2, with 40 atoms in the cell that was calculated:
P1; a 6.257, b 6.295, c 20.935, α 93.4, β 94.6, γ 90.1
Rb 0.401 0.894 0.728
Rb 0.935 0.042 0.055
Rb 0.965 0.569 0.219
Rb 0.415 0.534 0.062
Rb 0.922 0.404 0.720
Rb 0.475 0.068 0.230
Er 0.397 0.421 0.857
Er 0.938 0.512 0.925
Er 0.368 0.019 0.940
Er 0.967 0.914 0.842
Cl 0.971 0.068 0.212
Cl 0.891 0.904 0.712
Cl 0.445 0.033 0.071
Cl 0.464 0.565 0.218
Cl 0.911 0.542 0.059
Cl 0.426 0.394 0.724
O 0.236 0.346 0.946
O 0.666 0.689 0.859
O 0.271 0.075 0.842
O 0.257 0.742 0.410
O 0.281 0.242 0.417
O 0.065 0.856 0.940
O 0.554 0.700 0.582
O 0.193 0.066 0.587
O 0.819 0.410 0.356
O 0.594 0.732 0.528
O 0.129 0.014 0.532
O 0.703 0.915 0.362
O 0.668 0.245 0.923
O 0.098 0.586 0.836
O 0.763 0.227 0.859
O 0.778 0.964 0.416
O 0.777 0.461 0.410
O 0.571 0.706 0.923
O 0.096 0.512 0.530
O 0.692 0.202 0.584
O 0.315 0.269 0.362
O 0.064 0.561 0.585
O 0.621 0.235 0.530
O 0.194 0.773 0.355
Rb has 1 to 4 O at 2.75–3.84 Å (uncounted ones from 3.38); Er has 5 or 7 O at 2.15–2.60 Å; O–O contacts of 1.21–1.51 Å.
Volume 20.51 Å³/atom. Energy +0.1 meV/atom.
By those neighbours, the Rb polyhedra share corners with one another and form isolated groups and chains; the Er polyhedra share corners, edges and faces with one another and form sheets; no two Cl share an anion. All the bonds between cations and anions together form isolated groups, chains and sheets.

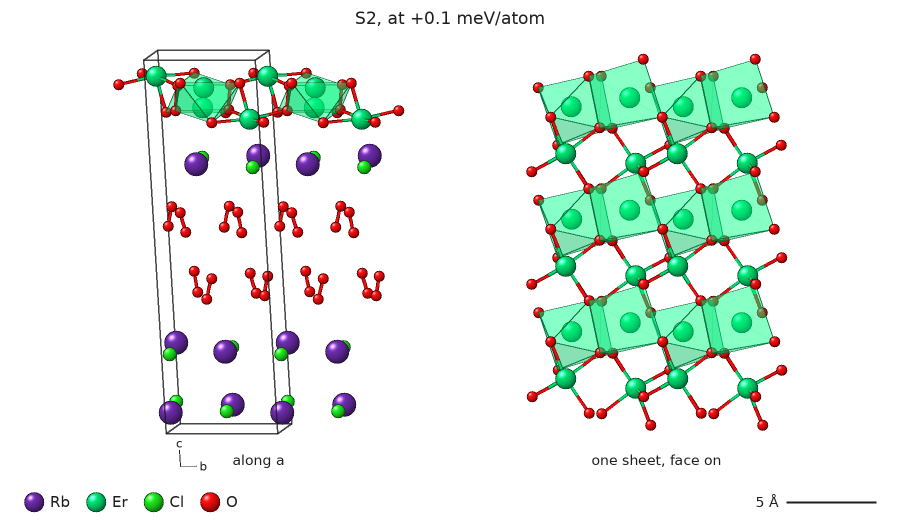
S2, at +0.1 meV/atom, seen along a (left) and as one sheet, face on (right), with its conventional cell outlined. Polyhedra are drawn round Er where four to nine neighbours enclose it, and the bonds of Rb are left out.

S3, with 40 atoms in the cell that was calculated:
P1; a 6.345, b 6.598, c 19.982, α 83.7, β 87.1, γ 81.6
Rb 0.476 0.795 0.369
Rb 0.987 0.321 0.355
Rb 0.994 0.493 0.854
Rb 0.992 0.874 0.190
Rb 0.537 0.927 0.870
Rb 0.536 0.304 0.204
Er 0.977 0.476 0.049
Er 0.551 0.331 0.009
Er 0.000 0.984 0.995
Er 0.528 0.822 0.063
Cl 0.487 0.294 0.367
Cl 0.037 0.989 0.855
Cl 0.976 0.823 0.353
Cl 0.493 0.439 0.871
Cl 0.494 0.813 0.204
Cl 0.035 0.365 0.189
O 0.271 0.645 0.005
O 0.649 0.497 0.085
O 0.184 0.726 0.070
O 0.994 0.181 0.670
O 0.991 0.336 0.697
O 0.799 0.750 0.989
O 0.017 0.101 0.506
O 0.737 0.522 0.496
O 0.265 0.740 0.723
O 0.492 0.930 0.526
O 0.718 0.483 0.556
O 0.502 0.322 0.684
O 0.344 0.080 0.989
O 0.728 0.056 0.069
O 0.257 0.161 0.053
O 0.754 0.751 0.726
O 0.765 0.784 0.665
O 0.880 0.309 0.973
O 0.493 0.085 0.553
O 0.204 0.494 0.562
O 0.471 0.169 0.720
O 0.982 0.944 0.539
O 0.228 0.528 0.502
O 0.282 0.775 0.662
Rb has 1 to 4 O at 2.66–3.83 Å (uncounted ones from 3.23); Er has 6 O at 2.14–2.54 Å (uncounted ones from 2.61); O–O contacts of 1.21–1.50 Å.
Volume 20.55 Å³/atom. Energy +0.3 meV/atom.
By those neighbours, the Rb polyhedra share corners with one another and form isolated groups and chains; the Er polyhedra share edges with one another and form sheets; no two Cl share an anion. All the bonds between cations and anions together form isolated groups, chains and sheets.

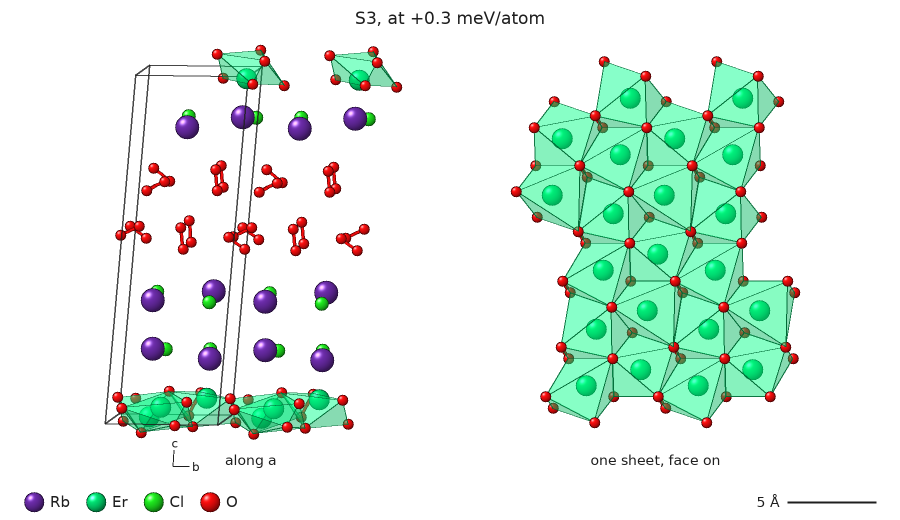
S3, at +0.3 meV/atom, seen along a (left) and as one sheet, face on (right), with its conventional cell outlined. Polyhedra are drawn round Er, and the bonds of Rb are left out.

S4, with 40 atoms in the cell that was calculated:
P1; a 6.242, b 6.259, c 20.739, α 95.4, β 94.7, γ 90.0
Rb 0.507 0.889 0.366
Rb 0.952 0.831 0.200
Rb 0.857 0.283 0.861
Rb 0.030 0.388 0.366
Rb 0.405 0.781 0.860
Rb 0.496 0.331 0.200
Er 0.909 0.298 0.070
Er 0.448 0.321 0.991
Er 0.886 0.822 0.991
Er 0.469 0.798 0.070
Cl 0.529 0.387 0.358
Cl 0.909 0.781 0.858
Cl 0.004 0.885 0.358
Cl 0.352 0.279 0.859
Cl 0.448 0.834 0.203
Cl 0.002 0.334 0.204
O 0.095 0.498 0.998
O 0.610 0.464 0.083
O 0.112 0.624 0.064
O 0.543 0.471 0.672
O 0.585 0.493 0.730
O 0.577 0.658 0.977
O 0.309 0.175 0.493
O 0.739 0.446 0.544
O 0.155 0.761 0.703
O 0.723 0.934 0.513
O 0.896 0.421 0.514
O 0.046 0.259 0.716
O 0.243 0.998 0.998
O 0.775 0.963 0.083
O 0.262 0.124 0.064
O 0.600 0.003 0.725
O 0.565 0.993 0.667
O 0.749 0.158 0.977
O 0.906 0.928 0.537
O 0.320 0.691 0.556
O 0.013 0.230 0.658
O 0.324 0.190 0.552
O 0.306 0.673 0.497
O 0.985 0.727 0.672
Rb has 2 or 3 O at 2.74–3.48 Å (uncounted ones from 3.31); Er has 6 O at 2.16–2.47 Å; O–O contacts of 1.21–1.52 Å.
Volume 20.09 Å³/atom. Energy +0.3 meV/atom.
By those neighbours, the Rb polyhedra share corners with one another and form isolated groups and chains; the Er polyhedra share corners and edges with one another and form sheets; no two Cl share an anion. All the bonds between cations and anions together form isolated groups, chains and sheets.

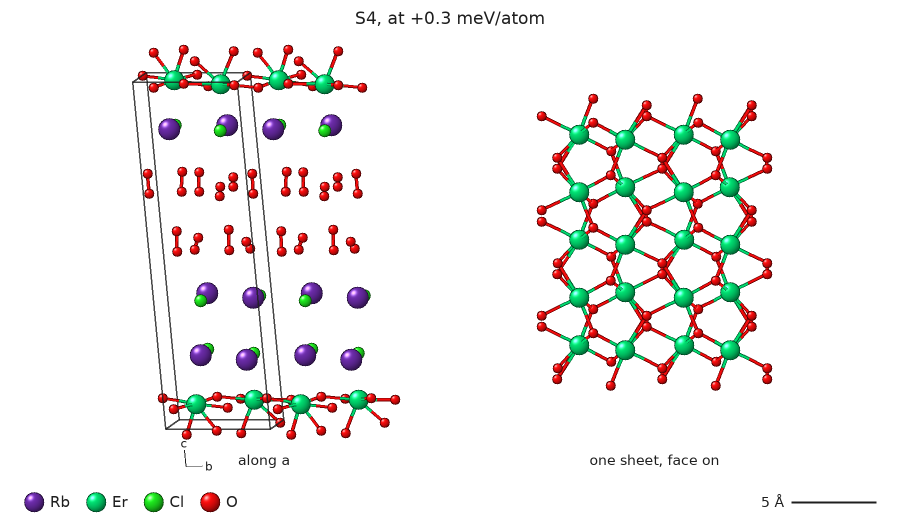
S4, at +0.3 meV/atom, seen along a (left) and as one sheet, face on (right), with its conventional cell outlined. The bonds of Rb are left out.

S5, with 40 atoms in the cell that was calculated:
P1; a 6.234, b 6.258, c 20.765, α 90.8, β 93.3, γ 90.1
Rb 0.434 0.225 0.642
Rb 0.953 0.235 0.807
Rb 0.018 0.695 0.145
Rb 0.954 0.724 0.644
Rb 0.566 0.194 0.146
Rb 0.496 0.737 0.810
Er 0.972 0.735 0.938
Er 0.547 0.688 0.016
Er 0.985 0.190 0.016
Er 0.532 0.234 0.937
Cl 0.456 0.725 0.654
Cl 0.071 0.196 0.147
Cl 0.935 0.225 0.650
Cl 0.514 0.696 0.148
Cl 0.448 0.235 0.805
Cl 0.000 0.733 0.805
O 0.190 0.517 0.010
O 0.667 0.572 0.924
O 0.179 0.408 0.943
O 0.852 0.452 0.335
O 0.817 0.453 0.277
O 0.681 0.348 0.030
O 0.693 0.727 0.506
O 0.177 0.486 0.454
O 0.361 0.214 0.292
O 0.174 0.964 0.512
O 0.172 0.485 0.512
O 0.245 0.714 0.297
O 0.337 0.014 0.008
O 0.833 0.073 0.924
O 0.329 0.905 0.942
O 0.814 0.966 0.277
O 0.851 0.976 0.335
O 0.854 0.850 0.030
O 0.179 0.960 0.454
O 0.758 0.222 0.466
O 0.412 0.716 0.330
O 0.705 0.722 0.448
O 0.593 0.228 0.494
O 0.401 0.217 0.350
Rb has 1 to 3 O at 2.74–3.50 Å (uncounted ones from 3.30); Er has 6 O at 2.16–2.47 Å; O–O contacts of 1.21–1.52 Å.
Volume 20.21 Å³/atom. Energy +0.3 meV/atom.
By those neighbours, the Rb polyhedra share corners with one another and form isolated groups and chains; the Er polyhedra share corners and edges with one another and form sheets; no two Cl share an anion. All the bonds between cations and anions together form isolated groups, chains and sheets.

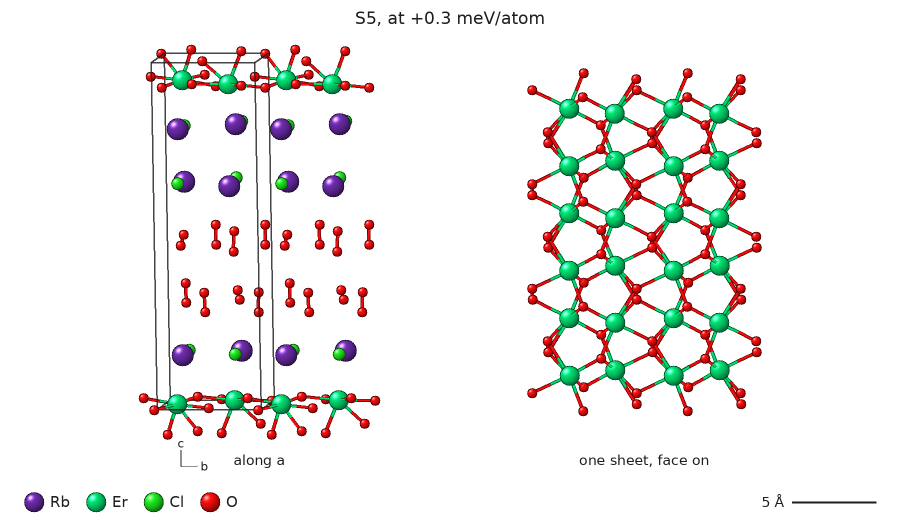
S5, at +0.3 meV/atom, seen along a (left) and as one sheet, face on (right), with its conventional cell outlined. The bonds of Rb are left out.

S6, with 40 atoms in the cell that was calculated:
P1; a 6.242, b 6.254, c 20.802, α 93.8, β 94.6, γ 90.1
Rb 0.519 0.230 0.366
Rb 0.987 0.199 0.200
Rb 0.902 0.568 0.863
Rb 0.006 0.730 0.365
Rb 0.352 0.068 0.863
Rb 0.447 0.699 0.200
Er 0.963 0.664 0.071
Er 0.381 0.599 0.993
Er 0.942 0.098 0.993
Er 0.402 0.164 0.071
Cl 0.503 0.728 0.357
Cl 0.846 0.069 0.861
Cl 0.017 0.229 0.357
Cl 0.407 0.569 0.861
Cl 0.493 0.199 0.204
Cl 0.943 0.698 0.204
O 0.737 0.426 0.999
O 0.269 0.506 0.084
O 0.756 0.335 0.066
O 0.079 0.773 0.676
O 0.095 0.787 0.734
O 0.243 0.254 0.979
O 0.743 0.442 0.505
O 0.744 0.448 0.563
O 0.675 0.530 0.714
O 0.352 0.075 0.503
O 0.242 0.573 0.556
O 0.667 0.024 0.685
O 0.589 0.926 0.999
O 0.103 0.006 0.084
O 0.606 0.836 0.065
O 0.096 0.286 0.729
O 0.079 0.273 0.671
O 0.072 0.754 0.979
O 0.373 0.077 0.561
O 0.871 0.951 0.556
O 0.504 0.033 0.713
O 0.248 0.576 0.498
O 0.850 0.947 0.498
O 0.499 0.527 0.685
Rb has 2 or 4 O at 2.74–3.87 Å (uncounted ones from 3.30); Er has 6 O at 2.16–2.47 Å; O–O contacts of 1.21–1.52 Å.
Volume 20.19 Å³/atom. Energy +0.4 meV/atom.
By those neighbours, the Rb polyhedra share corners with one another and form isolated groups and chains; the Er polyhedra share corners and edges with one another and form sheets; no two Cl share an anion. All the bonds between cations and anions together form isolated groups, chains and sheets.

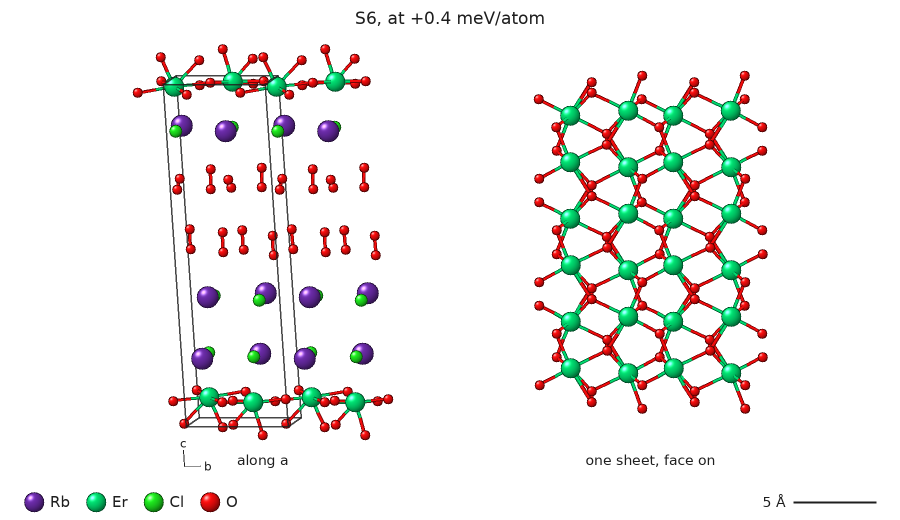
S6, at +0.4 meV/atom, seen along a (left) and as one sheet, face on (right), with its conventional cell outlined. The bonds of Rb are left out.

S7, with 40 atoms in the cell that was calculated:
P1; a 6.232, b 6.258, c 20.946, α 92.3, β 95.6, γ 90.1
Rb 0.515 0.814 0.355
Rb 0.948 0.787 0.190
Rb 0.833 0.297 0.855
Rb 0.027 0.316 0.357
Rb 0.382 0.798 0.857
Rb 0.488 0.287 0.191
Er 0.895 0.277 0.063
Er 0.431 0.313 0.985
Er 0.870 0.815 0.985
Er 0.455 0.775 0.063
Cl 0.524 0.313 0.348
Cl 0.886 0.796 0.854
Cl 0.012 0.814 0.345
Cl 0.328 0.297 0.853
Cl 0.445 0.789 0.195
Cl 0.994 0.289 0.195
O 0.081 0.491 0.992
O 0.595 0.438 0.076
O 0.097 0.605 0.058
O 0.581 0.535 0.665
O 0.577 0.534 0.723
O 0.561 0.653 0.971
O 0.259 0.218 0.500
O 0.868 0.514 0.548
O 0.111 0.783 0.715
O 0.791 0.007 0.490
O 0.831 0.513 0.490
O 0.996 0.279 0.692
O 0.228 0.987 0.991
O 0.761 0.941 0.076
O 0.247 0.102 0.057
O 0.576 0.027 0.724
O 0.579 0.012 0.666
O 0.733 0.155 0.971
O 0.845 0.002 0.547
O 0.378 0.750 0.546
O 0.153 0.274 0.663
O 0.403 0.258 0.542
O 0.338 0.718 0.489
O 0.109 0.775 0.657
Rb has 1 to 3 O at 2.73–3.87 Å (uncounted ones from 3.31); Er has 6 O at 2.16–2.47 Å; O–O contacts of 1.21–1.52 Å.
Volume 20.31 Å³/atom. Energy +0.6 meV/atom.
By those neighbours, the Rb polyhedra share corners with one another and form isolated groups; the Er polyhedra share corners and edges with one another and form sheets; no two Cl share an anion. All the bonds between cations and anions together form isolated groups and sheets.

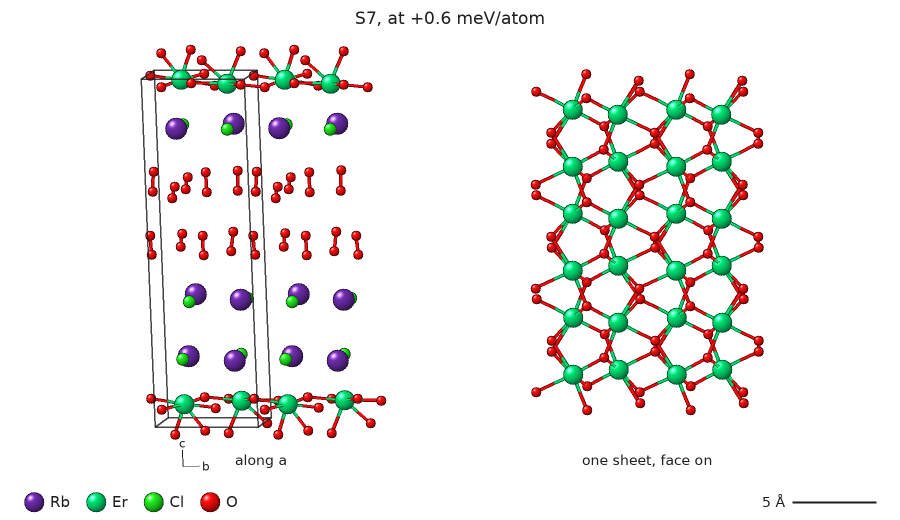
S7, at +0.6 meV/atom, seen along a (left) and as one sheet, face on (right), with its conventional cell outlined. The bonds of Rb are left out.

S8, with 40 atoms in the cell that was calculated:
P1; a 6.232, b 6.261, c 20.883, α 90.9, β 95.9, γ 90.1
Rb 0.543 0.759 0.638
Rb 0.117 0.765 0.803
Rb 0.690 0.840 0.140
Rb 0.036 0.260 0.639
Rb 0.231 0.338 0.139
Rb 0.578 0.264 0.805
Er 0.169 0.277 0.933
Er 0.636 0.332 0.011
Er 0.199 0.830 0.011
Er 0.609 0.779 0.932
Cl 0.539 0.260 0.650
Cl 0.737 0.339 0.143
Cl 0.046 0.760 0.646
Cl 0.187 0.838 0.143
Cl 0.620 0.765 0.800
Cl 0.071 0.266 0.800
O 0.991 0.502 0.005
O 0.467 0.439 0.920
O 0.965 0.604 0.939
O 0.039 0.220 0.329
O 0.071 0.173 0.275
O 0.510 0.674 0.025
O 0.249 0.994 0.507
O 0.776 0.242 0.443
O 0.450 0.526 0.278
O 0.670 0.734 0.490
O 0.764 0.238 0.500
O 0.564 0.028 0.278
O 0.843 0.006 0.004
O 0.300 0.937 0.919
O 0.815 0.108 0.938
O 0.941 0.675 0.279
O 0.027 0.721 0.332
O 0.337 0.171 0.024
O 0.812 0.742 0.455
O 0.246 0.474 0.451
O 0.530 0.988 0.332
O 0.253 0.994 0.450
O 0.240 0.482 0.509
O 0.514 0.492 0.334
Rb has 2 or 3 O at 2.74–3.57 Å (uncounted ones from 3.28); Er has 6 O at 2.16–2.47 Å; O–O contacts of 1.21–1.52 Å.
Volume 20.26 Å³/atom. Energy +0.6 meV/atom.
By those neighbours, the Rb polyhedra share corners with one another and form isolated groups and chains; the Er polyhedra share corners and edges with one another and form sheets; no two Cl share an anion. All the bonds between cations and anions together form isolated groups, chains and sheets.

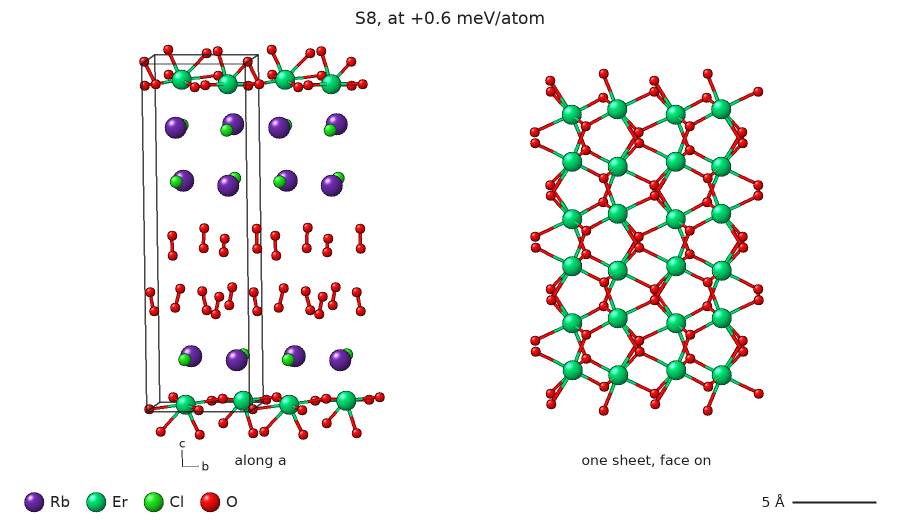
S8, at +0.6 meV/atom, seen along a (left) and as one sheet, face on (right), with its conventional cell outlined. The bonds of Rb are left out.

S9, with 40 atoms in the cell that was calculated:
P1; a 6.337, b 6.585, c 20.313, α 91.8, β 95.3, γ 98.7
Rb 0.555 0.069 0.282
Rb 0.026 0.093 0.937
Rb 0.446 0.011 0.788
Rb 0.484 0.533 0.951
Rb 0.098 0.623 0.266
Rb 0.932 0.525 0.775
Er 0.081 0.158 0.129
Er 0.500 0.996 0.089
Er 0.047 0.641 0.075
Er 0.534 0.514 0.143
Cl 0.942 0.025 0.777
Cl 0.601 0.575 0.280
Cl 0.983 0.584 0.937
Cl 0.435 0.511 0.791
Cl 0.529 0.043 0.952
Cl 0.050 0.112 0.264
O 0.701 0.736 0.069
O 0.802 0.846 0.133
O 0.418 0.198 0.165
O 0.620 0.112 0.593
O 0.117 0.356 0.583
O 0.164 0.957 0.054
O 0.860 0.977 0.420
O 0.397 0.282 0.414
O 0.572 0.184 0.644
O 0.862 0.009 0.479
O 0.372 0.280 0.473
O 0.090 0.329 0.640
O 0.779 0.308 0.085
O 0.880 0.418 0.149
O 0.333 0.749 0.149
O 0.614 0.621 0.581
O 0.132 0.861 0.593
O 0.247 0.406 0.070
O 0.861 0.521 0.465
O 0.350 0.807 0.409
O 0.690 0.662 0.638
O 0.941 0.459 0.418
O 0.355 0.800 0.468
O 0.208 0.807 0.645
Rb has 1 to 4 O at 2.66–3.79 Å (uncounted ones from 3.30); Er has 6 or 7 O at 2.14–2.59 Å (uncounted ones from 2.59); O–O contacts of 1.21–1.50 Å.
Volume 20.83 Å³/atom. Energy +0.8 meV/atom.
By those neighbours, the Rb polyhedra share corners with one another and form isolated groups and chains; the Er polyhedra share corners, edges and faces with one another and form sheets; no two Cl share an anion. All the bonds between cations and anions together form isolated groups, chains and sheets.

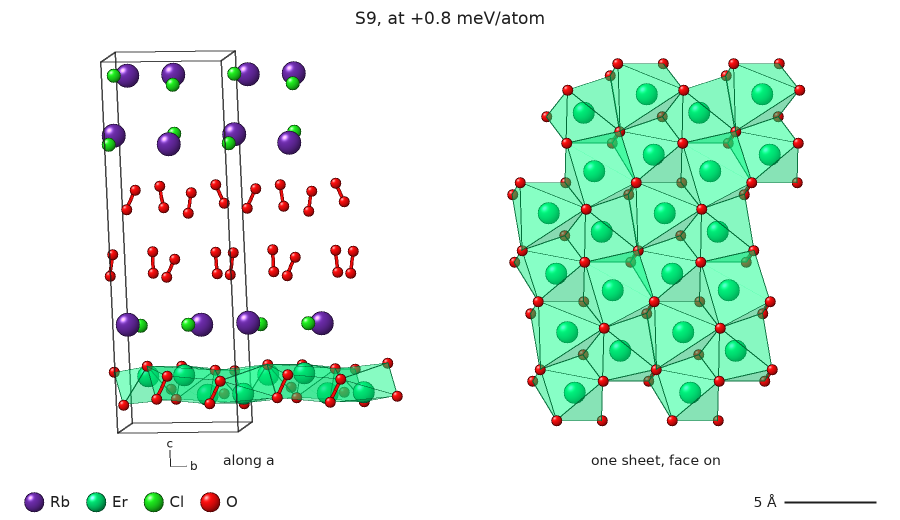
S9, at +0.8 meV/atom, seen along a (left) and as one sheet, face on (right), with its conventional cell outlined. Polyhedra are drawn round Er, and the bonds of Rb are left out.

S10, with 40 atoms in the cell that was calculated:
P1; a 6.243, b 6.255, c 20.723, α 86.4, β 85.6, γ 89.9
Rb 0.554 0.227 0.633
Rb 0.000 0.198 0.800
Rb 0.910 0.570 0.138
Rb 0.067 0.727 0.633
Rb 0.460 0.071 0.138
Rb 0.539 0.698 0.800
Er 0.957 0.664 0.929
Er 0.499 0.600 0.008
Er 0.937 0.099 0.008
Er 0.518 0.165 0.929
Cl 0.565 0.724 0.644
Cl 0.964 0.071 0.140
Cl 0.051 0.225 0.643
Cl 0.404 0.571 0.140
Cl 0.496 0.198 0.796
Cl 0.045 0.697 0.796
O 0.147 0.426 0.001
O 0.657 0.506 0.916
O 0.161 0.335 0.935
O 0.637 0.777 0.328
O 0.651 0.789 0.269
O 0.629 0.255 0.022
O 0.871 0.469 0.494
O 0.912 0.456 0.437
O 0.062 0.532 0.287
O 0.311 0.042 0.495
O 0.405 0.566 0.448
O 0.056 0.028 0.315
O 0.294 0.927 0.001
O 0.824 0.005 0.916
O 0.310 0.836 0.935
O 0.649 0.290 0.271
O 0.636 0.277 0.330
O 0.800 0.755 0.022
O 0.301 0.074 0.437
O 0.801 0.960 0.447
O 0.232 0.035 0.287
O 0.360 0.531 0.505
O 0.817 0.976 0.504
O 0.223 0.530 0.316
Rb has 2 or 4 O at 2.74–3.67 Å (uncounted ones from 3.29); Er has 6 O at 2.16–2.47 Å; O–O contacts of 1.21–1.52 Å.
Volume 20.14 Å³/atom. Energy +1.0 meV/atom.
By those neighbours, the Rb polyhedra share corners with one another and form isolated groups and sheets; the Er polyhedra share corners and edges with one another and form sheets; no two Cl share an anion. All the bonds between cations and anions together form isolated groups and sheets.

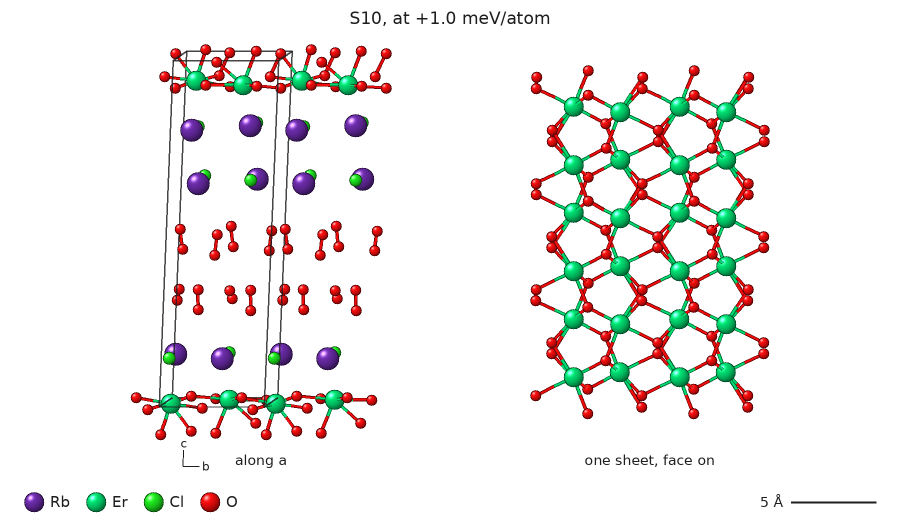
S10, at +1.0 meV/atom, seen along a (left) and as one sheet, face on (right), with its conventional cell outlined. The bonds of Rb are left out.

S11, with 40 atoms in the cell that was calculated:
P1; a 6.238, b 6.256, c 20.921, α 93.2, β 95.7, γ 90.0
Rb 0.530 0.825 0.361
Rb 0.964 0.784 0.195
Rb 0.847 0.281 0.860
Rb 0.047 0.322 0.360
Rb 0.398 0.780 0.860
Rb 0.507 0.286 0.196
Er 0.912 0.269 0.068
Er 0.447 0.302 0.989
Er 0.886 0.803 0.989
Er 0.472 0.768 0.067
Cl 0.546 0.324 0.353
Cl 0.903 0.779 0.858
Cl 0.025 0.821 0.350
Cl 0.342 0.278 0.858
Cl 0.461 0.788 0.200
Cl 0.013 0.287 0.200
O 0.096 0.479 0.997
O 0.612 0.432 0.081
O 0.114 0.597 0.062
O 0.562 0.520 0.670
O 0.585 0.527 0.728
O 0.577 0.641 0.975
O 0.321 0.275 0.497
O 0.740 0.565 0.530
O 0.135 0.768 0.710
O 0.826 0.044 0.499
O 0.911 0.536 0.508
O 0.989 0.268 0.709
O 0.243 0.977 0.996
O 0.778 0.933 0.080
O 0.264 0.095 0.062
O 0.588 0.013 0.731
O 0.569 0.011 0.673
O 0.748 0.142 0.975
O 0.826 0.069 0.557
O 0.330 0.815 0.556
O 0.154 0.258 0.683
O 0.327 0.292 0.555
O 0.322 0.803 0.498
O 0.013 0.753 0.661
Rb has 1 to 3 O at 2.74–3.85 Å (uncounted ones from 3.29); Er has 6 O at 2.16–2.47 Å; O–O contacts of 1.21–1.52 Å.
Volume 20.28 Å³/atom. Energy +1.1 meV/atom.
By those neighbours, the Rb polyhedra share corners with one another and form isolated groups; the Er polyhedra share corners and edges with one another and form sheets; no two Cl share an anion. All the bonds between cations and anions together form isolated groups and sheets.

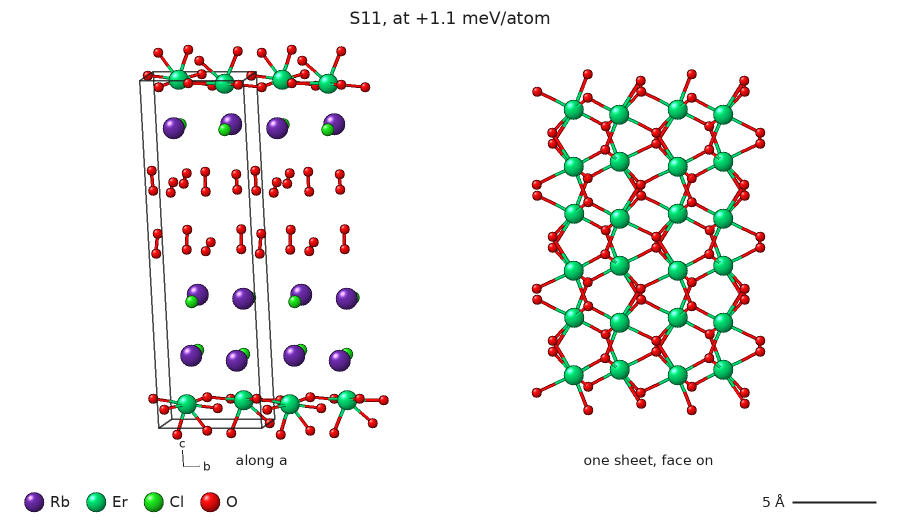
S11, at +1.1 meV/atom, seen along a (left) and as one sheet, face on (right), with its conventional cell outlined. The bonds of Rb are left out.

S12, with 40 atoms in the cell that was calculated:
P1; a 6.415, b 6.485, c 20.480, α 85.7, β 84.0, γ 90.0
Rb 0.025 0.320 0.250
Rb 0.023 0.895 0.951
Rb 0.584 0.962 0.783
Rb 0.603 0.446 0.927
Rb 0.447 0.855 0.280
Rb 0.106 0.453 0.770
Er 0.949 0.871 0.137
Er 0.481 0.033 0.084
Er 0.094 0.388 0.068
Er 0.561 0.524 0.121
Cl 0.081 0.947 0.791
Cl 0.947 0.823 0.273
Cl 0.100 0.406 0.931
Cl 0.605 0.464 0.768
Cl 0.524 0.940 0.951
Cl 0.523 0.364 0.252
O 0.433 0.350 0.048
O 0.185 0.116 0.135
O 0.609 0.824 0.158
O 0.973 0.241 0.583
O 0.513 0.005 0.575
O 0.843 0.126 0.060
O 0.664 0.290 0.413
O 0.201 0.059 0.408
O 0.931 0.231 0.642
O 0.752 0.283 0.462
O 0.200 0.046 0.467
O 0.448 0.989 0.633
O 0.272 0.724 0.082
O 0.199 0.605 0.145
O 0.771 0.213 0.123
O 0.980 0.767 0.582
O 0.543 0.508 0.583
O 0.856 0.631 0.070
O 0.780 0.784 0.456
O 0.206 0.539 0.409
O 0.937 0.745 0.641
O 0.612 0.790 0.435
O 0.203 0.521 0.468
O 0.368 0.492 0.611
Rb has 1 or 3 O at 2.63–3.86 Å (uncounted ones from 3.29); Er has 6 or 7 O at 2.15–2.51 Å; O–O contacts of 1.21–1.49 Å.
Volume 21.12 Å³/atom. Energy +1.1 meV/atom.
By those neighbours, the Rb polyhedra share corners with one another and form isolated groups and chains; the Er polyhedra share corners, edges and faces with one another and form sheets; no two Cl share an anion. All the bonds between cations and anions together form isolated groups, chains and sheets.

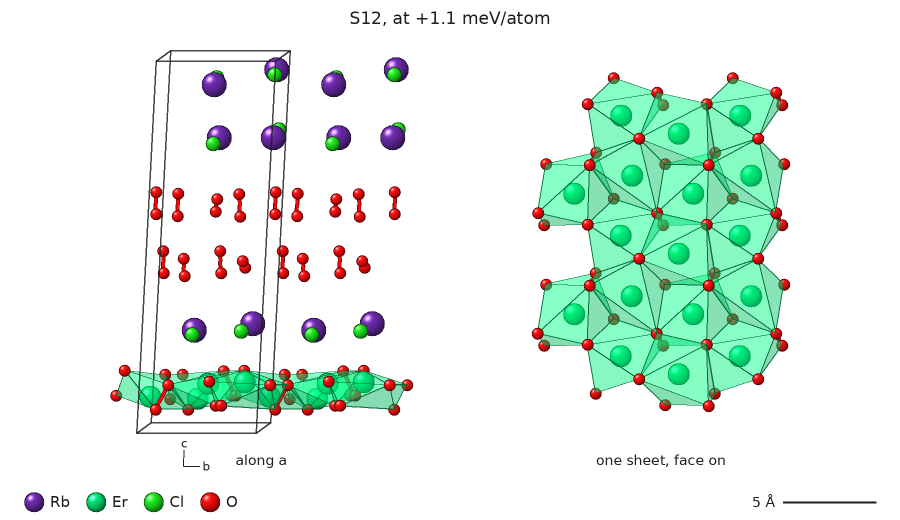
S12, at +1.1 meV/atom, seen along a (left) and as one sheet, face on (right), with its conventional cell outlined. Polyhedra are drawn round Er, and the bonds of Rb are left out.

S13, with 40 atoms in the cell that was calculated:
P1; a 6.341, b 6.586, c 20.380, α 92.3, β 94.4, γ 98.8
Rb 0.014 0.652 0.264
Rb 0.957 0.116 0.938
Rb 0.382 0.030 0.787
Rb 0.416 0.555 0.951
Rb 0.471 0.098 0.280
Rb 0.871 0.545 0.777
Er 0.004 0.185 0.129
Er 0.424 0.022 0.089
Er 0.973 0.667 0.075
Er 0.456 0.540 0.142
Cl 0.880 0.044 0.779
Cl 0.968 0.141 0.264
Cl 0.915 0.607 0.938
Cl 0.374 0.530 0.793
Cl 0.459 0.066 0.952
Cl 0.516 0.603 0.279
O 0.627 0.762 0.068
O 0.725 0.873 0.132
O 0.340 0.225 0.164
O 0.025 0.816 0.599
O 0.488 0.072 0.578
O 0.090 0.982 0.054
O 0.251 0.682 0.418
O 0.801 0.898 0.418
O 0.109 0.768 0.650
O 0.223 0.715 0.476
O 0.758 0.915 0.475
O 0.544 0.053 0.635
O 0.704 0.333 0.085
O 0.801 0.445 0.148
O 0.255 0.775 0.148
O 0.999 0.296 0.590
O 0.514 0.576 0.583
O 0.173 0.431 0.070
O 0.217 0.225 0.468
O 0.792 0.385 0.412
O 0.115 0.289 0.640
O 0.316 0.167 0.425
O 0.764 0.430 0.469
O 0.605 0.545 0.635
Rb has 1 to 3 O at 2.66–3.92 Å (uncounted ones from 3.22); Er has 6 or 7 O at 2.14–2.58 Å (uncounted ones from 2.59); O–O contacts of 1.21–1.50 Å.
Volume 20.93 Å³/atom. Energy +1.3 meV/atom.
By those neighbours, the Rb polyhedra share corners with one another and form isolated groups and chains; the Er polyhedra share corners, edges and faces with one another and form sheets; no two Cl share an anion. All the bonds between cations and anions together form isolated groups, chains and sheets.

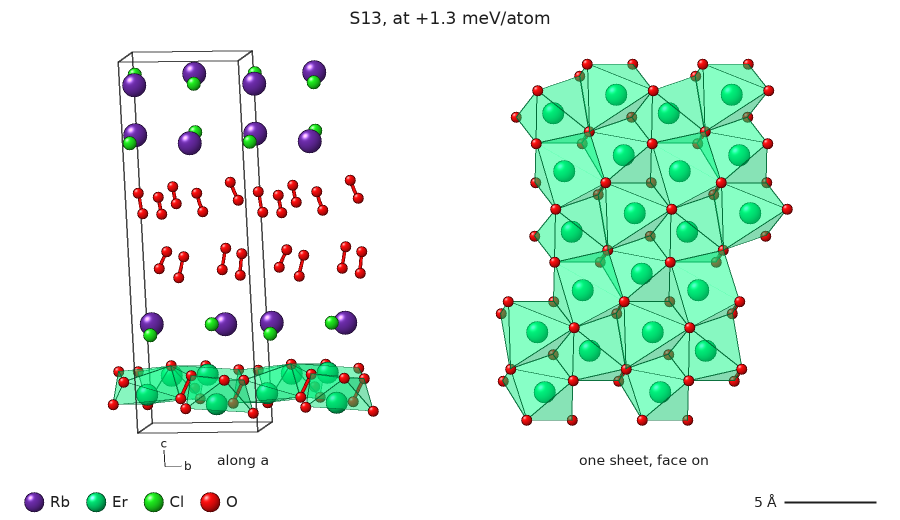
S13, at +1.3 meV/atom, seen along a (left) and as one sheet, face on (right), with its conventional cell outlined. Polyhedra are drawn round Er, and the bonds of Rb are left out.

S14, with 40 atoms in the cell that was calculated:
P1; a 6.257, b 6.294, c 21.041, α 88.7, β 87.0, γ 89.9
Rb 0.487 0.140 0.285
Rb 0.669 0.119 0.790
Rb 0.162 0.614 0.776
Rb 0.151 0.104 0.944
Rb 0.628 0.596 0.952
Rb 0.011 0.653 0.275
Er 0.499 0.664 0.163
Er 0.142 0.586 0.065
Er 0.566 0.089 0.080
Er 0.075 0.162 0.147
Cl 0.654 0.097 0.948
Cl 0.169 0.112 0.789
Cl 0.985 0.152 0.279
Cl 0.514 0.638 0.292
Cl 0.658 0.618 0.797
Cl 0.125 0.606 0.935
O 0.711 0.356 0.145
O 0.366 0.992 0.169
O 0.834 0.357 0.082
O 0.430 0.378 0.597
O 0.408 0.369 0.654
O 0.444 0.750 0.065
O 0.694 0.662 0.497
O 0.100 0.887 0.423
O 0.586 0.825 0.632
O 0.688 0.659 0.439
O 0.288 0.928 0.422
O 0.916 0.392 0.600
O 0.808 0.894 0.146
O 0.195 0.503 0.163
O 0.931 0.895 0.082
O 0.170 0.988 0.568
O 0.145 0.798 0.573
O 0.277 0.261 0.059
O 0.709 0.164 0.488
O 0.173 0.404 0.417
O 0.910 0.403 0.657
O 0.691 0.180 0.432
O 0.204 0.416 0.473
O 0.717 0.954 0.645
Rb has 1 to 3 O at 2.75–3.68 Å (uncounted ones from 3.33); Er has 5 or 7 O at 2.15–2.59 Å; O–O contacts of 1.21–1.51 Å.
Volume 20.68 Å³/atom. Energy +1.4 meV/atom.
By those neighbours, the Rb polyhedra share corners with one another and form isolated groups and chains; the Er polyhedra share corners, edges and faces with one another and form sheets; no two Cl share an anion. All the bonds between cations and anions together form isolated groups, chains and sheets.

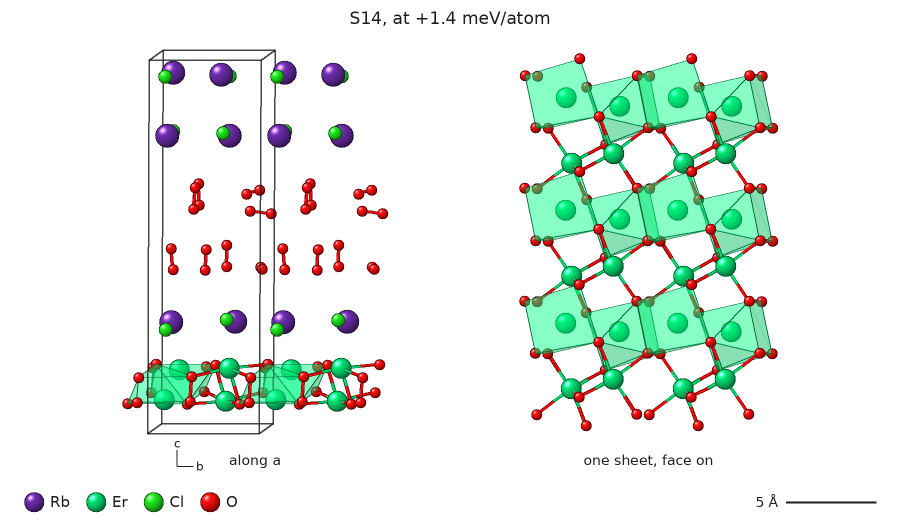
S14, at +1.4 meV/atom, seen along a (left) and as one sheet, face on (right), with its conventional cell outlined. Polyhedra are drawn round Er where four to nine neighbours enclose it, and the bonds of Rb are left out.

S15, with 40 atoms in the cell that was calculated:
P1; a 6.246, b 6.256, c 20.830, α 92.7, β 95.2, γ 90.2
Rb 0.520 0.232 0.366
Rb 0.982 0.219 0.199
Rb 0.882 0.608 0.862
Rb 0.005 0.734 0.364
Rb 0.333 0.107 0.864
Rb 0.439 0.718 0.199
Er 0.951 0.691 0.071
Er 0.365 0.631 0.992
Er 0.927 0.130 0.993
Er 0.390 0.192 0.071
Cl 0.503 0.731 0.356
Cl 0.826 0.108 0.861
Cl 0.019 0.235 0.357
Cl 0.386 0.608 0.860
Cl 0.487 0.217 0.203
Cl 0.935 0.718 0.203
O 0.721 0.458 0.999
O 0.258 0.533 0.084
O 0.744 0.362 0.066
O 0.057 0.710 0.665
O 0.080 0.730 0.723
O 0.227 0.288 0.979
O 0.716 0.465 0.502
O 0.734 0.462 0.560
O 0.651 0.458 0.717
O 0.454 0.996 0.506
O 0.221 0.400 0.539
O 0.664 0.954 0.699
O 0.573 0.959 0.999
O 0.091 0.032 0.084
O 0.594 0.864 0.065
O 0.087 0.248 0.730
O 0.057 0.224 0.672
O 0.056 0.787 0.978
O 0.483 0.995 0.564
O 0.950 0.976 0.553
O 0.482 0.977 0.713
O 0.218 0.580 0.521
O 0.926 0.978 0.495
O 0.490 0.471 0.681
Rb has 2 or 3 O at 2.73–3.58 Å (uncounted ones from 3.31); Er has 6 O at 2.16–2.47 Å; O–O contacts of 1.21–1.52 Å.
Volume 20.24 Å³/atom. Energy +1.5 meV/atom.
By those neighbours, no two Rb share an anion; the Er polyhedra share corners and edges with one another and form sheets; no two Cl share an anion. All the bonds between cations and anions together form isolated groups and sheets.

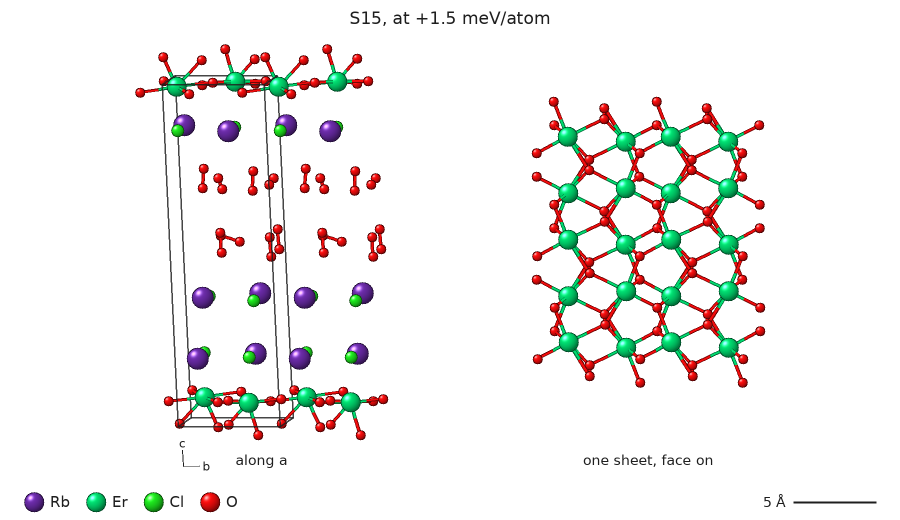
S15, at +1.5 meV/atom, seen along a (left) and as one sheet, face on (right), with its conventional cell outlined. The bonds of Rb are left out.

S16, with 40 atoms in the cell that was calculated:
P1; a 6.259, b 6.292, c 21.249, α 88.8, β 83.0, γ 89.9
Rb 0.803 0.929 0.729
Rb 0.184 0.482 0.208
Rb 0.671 0.970 0.225
Rb 0.756 0.478 0.058
Rb 0.239 0.995 0.047
Rb 0.287 0.444 0.715
Er 0.229 0.920 0.838
Er 0.816 0.000 0.936
Er 0.248 0.496 0.920
Er 0.797 0.424 0.854
Cl 0.261 0.493 0.052
Cl 0.682 0.470 0.214
Cl 0.317 0.946 0.709
Cl 0.781 0.430 0.723
Cl 0.180 0.982 0.201
Cl 0.726 0.976 0.065
O 0.431 0.227 0.856
O 0.100 0.593 0.832
O 0.517 0.229 0.919
O 0.045 0.695 0.404
O 0.045 0.727 0.348
O 0.118 0.836 0.935
O 0.235 0.447 0.513
O 0.587 0.205 0.579
O 0.235 0.276 0.343
O 0.161 0.442 0.568
O 0.760 0.139 0.589
O 0.575 0.553 0.396
O 0.528 0.691 0.855
O 0.925 0.082 0.839
O 0.614 0.692 0.918
O 0.761 0.106 0.422
O 0.883 0.212 0.449
O 0.947 0.325 0.942
O 0.312 0.952 0.492
O 0.626 0.685 0.579
O 0.543 0.719 0.369
O 0.183 0.938 0.539
O 0.721 0.669 0.526
O 0.362 0.137 0.351
Rb has 1 or 2 O at 2.74–3.42 Å (uncounted ones from 3.33); Er has 5 or 7 O at 2.15–2.60 Å; O–O contacts of 1.21–1.51 Å.
Volume 20.76 Å³/atom. Energy +1.5 meV/atom.
By those neighbours, no two Rb share an anion; the Er polyhedra share corners, edges and faces with one another and form sheets; no two Cl share an anion. All the bonds between cations and anions together form isolated groups and sheets.

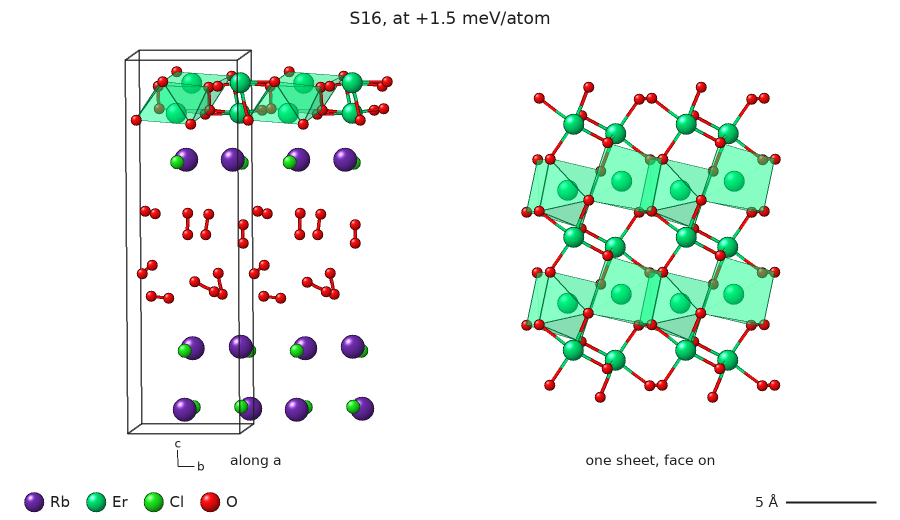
S16, at +1.5 meV/atom, seen along a (left) and as one sheet, face on (right), with its conventional cell outlined. Polyhedra are drawn round Er where four to nine neighbours enclose it, and the bonds of Rb are left out.

S17, with 40 atoms in the cell that was calculated:
P1; a 6.260, b 6.285, c 21.735, α 85.2, β 83.2, γ 89.9
Rb 0.469 0.585 0.658
Rb 0.175 0.381 0.142
Rb 0.911 0.540 0.811
Rb 0.966 0.086 0.647
Rb 0.701 0.873 0.132
Rb 0.390 0.045 0.815
Er 0.215 0.901 0.023
Er 0.881 0.014 0.927
Er 0.795 0.410 0.008
Er 0.301 0.505 0.943
Cl 0.459 0.083 0.661
Cl 0.199 0.880 0.150
Cl 0.968 0.581 0.661
Cl 0.414 0.545 0.812
Cl 0.890 0.041 0.801
Cl 0.674 0.372 0.136
O 0.017 0.342 0.922
O 0.569 0.238 0.944
O 0.183 0.851 0.928
O 0.173 0.550 0.384
O 0.291 0.643 0.343
O 0.431 0.215 0.006
O 0.381 0.948 0.459
O 0.312 0.484 0.523
O 0.896 0.488 0.273
O 0.750 0.313 0.450
O 0.168 0.360 0.521
O 0.494 0.063 0.275
O 0.528 0.678 0.006
O 0.081 0.572 0.029
O 0.666 0.700 0.944
O 0.819 0.910 0.373
O 0.935 0.013 0.333
O 0.911 0.062 0.023
O 0.663 0.410 0.410
O 0.890 0.882 0.516
O 0.370 0.209 0.277
O 0.297 0.050 0.419
O 0.758 0.741 0.518
O 0.756 0.619 0.270
Rb has 1 or 2 O at 2.74–3.42 Å (uncounted ones from 3.33); Er has 5 or 7 O at 2.15–2.59 Å; O–O contacts of 1.21–1.51 Å.
Volume 21.16 Å³/atom. Energy +1.6 meV/atom.
By those neighbours, no two Rb share an anion; the Er polyhedra share corners, edges and faces with one another and form sheets; no two Cl share an anion. All the bonds between cations and anions together form isolated groups and sheets.

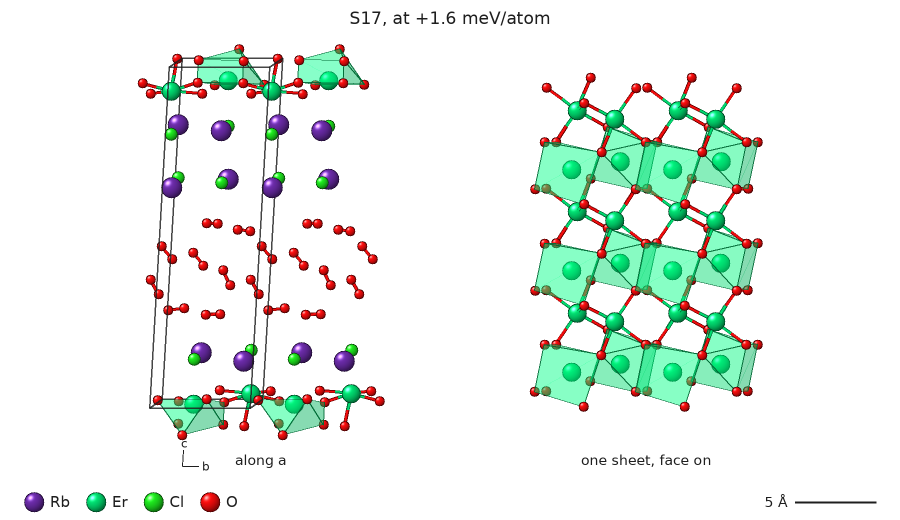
S17, at +1.6 meV/atom, seen along a (left) and as one sheet, face on (right), with its conventional cell outlined. Polyhedra are drawn round Er where four to nine neighbours enclose it, and the bonds of Rb are left out.

S18, with 40 atoms in the cell that was calculated:
P1; a 6.234, b 6.251, c 21.813, α 95.1, β 97.9, γ 90.2
Rb 0.986 0.662 0.345
Rb 0.264 0.959 0.861
Rb 0.879 0.116 0.187
Rb 0.473 0.161 0.345
Rb 0.721 0.461 0.862
Rb 0.419 0.617 0.183
Er 0.335 0.498 0.986
Er 0.812 0.573 0.061
Er 0.773 0.001 0.986
Er 0.373 0.070 0.062
Cl 0.971 0.160 0.341
Cl 0.215 0.459 0.859
Cl 0.481 0.658 0.333
Cl 0.376 0.117 0.189
Cl 0.926 0.615 0.189
Cl 0.767 0.961 0.858
O 0.684 0.916 0.074
O 0.167 0.740 0.057
O 0.517 0.412 0.074
O 0.525 0.637 0.612
O 0.438 0.731 0.653
O 0.129 0.825 0.993
O 0.247 0.036 0.538
O 0.275 0.567 0.475
O 0.884 0.581 0.726
O 0.889 0.401 0.546
O 0.418 0.437 0.475
O 0.317 0.148 0.724
O 0.981 0.330 0.991
O 0.460 0.152 0.973
O 0.017 0.245 0.055
O 0.891 0.001 0.624
O 0.812 0.106 0.664
O 0.632 0.656 0.973
O 0.010 0.501 0.587
O 0.680 0.971 0.478
O 0.431 0.303 0.722
O 0.366 0.140 0.578
O 0.812 0.830 0.479
O 0.035 0.702 0.726
Rb has 2 O at 2.73–3.36 Å (uncounted ones from 3.36); Er has 6 O at 2.16–2.48 Å; O–O contacts of 1.21–1.52 Å.
Volume 20.96 Å³/atom. Energy +1.9 meV/atom.
By those neighbours, no two Rb share an anion; the Er polyhedra share corners and edges with one another and form sheets; no two Cl share an anion. All the bonds between cations and anions together form isolated groups and sheets.

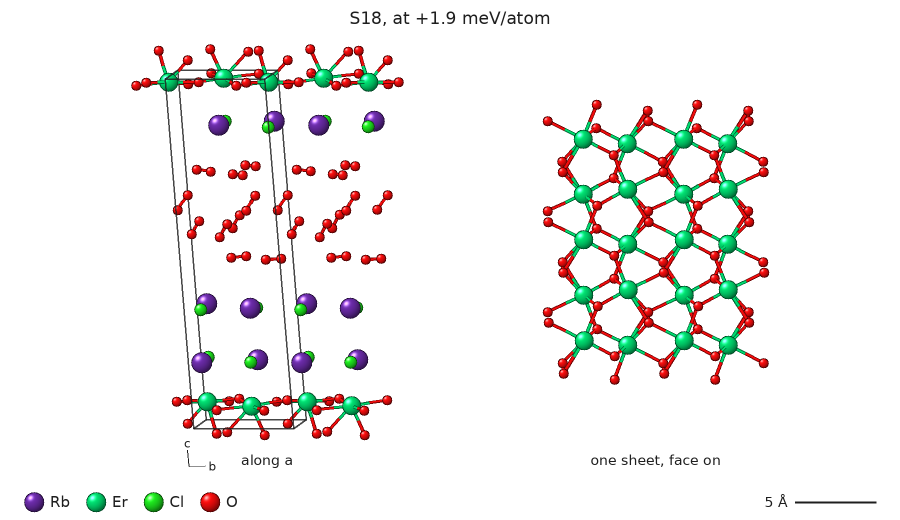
S18, at +1.9 meV/atom, seen along a (left) and as one sheet, face on (right), with its conventional cell outlined. The bonds of Rb are left out.

S19, with 40 atoms in the cell that was calculated:
P1; a 6.342, b 6.597, c 20.476, α 85.1, β 81.8, γ 81.3
Rb 0.379 0.108 0.715
Rb 0.702 0.476 0.220
Rb 0.215 0.001 0.208
Rb 0.277 0.530 0.045
Rb 0.817 0.962 0.059
Rb 0.922 0.545 0.731
Er 0.892 0.964 0.868
Er 0.306 0.113 0.907
Er 0.852 0.462 0.921
Er 0.346 0.614 0.854
Cl 0.774 0.471 0.059
Cl 0.206 0.502 0.204
Cl 0.873 0.057 0.733
Cl 0.426 0.602 0.716
Cl 0.711 0.977 0.220
Cl 0.321 0.020 0.044
O 0.692 0.711 0.848
O 0.146 0.381 0.848
O 0.584 0.799 0.911
O 0.557 0.240 0.428
O 0.529 0.193 0.375
O 0.967 0.139 0.943
O 0.234 0.548 0.507
O 0.832 0.805 0.589
O 0.397 0.643 0.351
O 0.268 0.504 0.563
O 0.668 0.917 0.582
O 0.011 0.382 0.380
O 0.614 0.278 0.864
O 0.233 0.937 0.832
O 0.506 0.366 0.928
O 0.843 0.804 0.433
O 0.664 0.757 0.445
O 0.051 0.696 0.926
O 0.161 0.041 0.492
O 0.813 0.342 0.589
O 0.028 0.222 0.354
O 0.232 0.031 0.544
O 0.786 0.377 0.532
O 0.282 0.806 0.355
Rb has 1 to 3 O at 2.67–3.81 Å (uncounted ones from 3.29); Er has 6 O at 2.14–2.55 Å (uncounted ones from 2.60); O–O contacts of 1.21–1.50 Å.
Volume 20.91 Å³/atom. Energy +2.0 meV/atom.

S23, with 40 atoms in the cell that was calculated:
P1; a 6.342, b 6.588, c 20.720, α 86.3, β 84.4, γ 81.1
Rb 0.437 0.860 0.351
Rb 0.986 0.906 0.179
Rb 0.046 0.467 0.854
Rb 0.947 0.383 0.338
Rb 0.590 0.907 0.871
Rb 0.527 0.340 0.192
Er 0.997 0.484 0.043
Er 0.577 0.333 0.004
Er 0.029 0.982 0.991
Er 0.544 0.834 0.057
Cl 0.445 0.361 0.350
Cl 0.092 0.962 0.856
Cl 0.939 0.883 0.336
Cl 0.542 0.420 0.871
Cl 0.485 0.849 0.192
Cl 0.030 0.396 0.178
O 0.298 0.647 0.001
O 0.662 0.512 0.078
O 0.199 0.737 0.063
O 0.991 0.220 0.620
O 0.880 0.325 0.659
O 0.828 0.749 0.985
O 0.027 0.160 0.476
O 0.677 0.590 0.474
O 0.349 0.724 0.708
O 0.631 0.991 0.549
O 0.641 0.504 0.526
O 0.315 0.250 0.722
O 0.375 0.080 0.985
O 0.745 0.068 0.062
O 0.276 0.171 0.047
O 0.828 0.733 0.731
O 0.862 0.808 0.677
O 0.913 0.304 0.969
O 0.522 0.096 0.588
O 0.085 0.648 0.550
O 0.485 0.153 0.733
O 0.200 0.066 0.487
O 0.157 0.594 0.497
O 0.416 0.667 0.654
Rb has 1 to 4 O at 2.66–3.89 Å (uncounted ones from 3.30); Er has 6 or 7 O at 2.14–2.58 Å (uncounted ones from 2.58); O–O contacts of 1.21–1.50 Å.
Volume 21.25 Å³/atom. Energy +2.5 meV/atom.
By those neighbours, the Rb polyhedra share corners with one another and form isolated groups and chains; the Er polyhedra share corners, edges and faces with one another and form sheets; no two Cl share an anion. All the bonds between cations and anions together form isolated groups, chains and sheets.

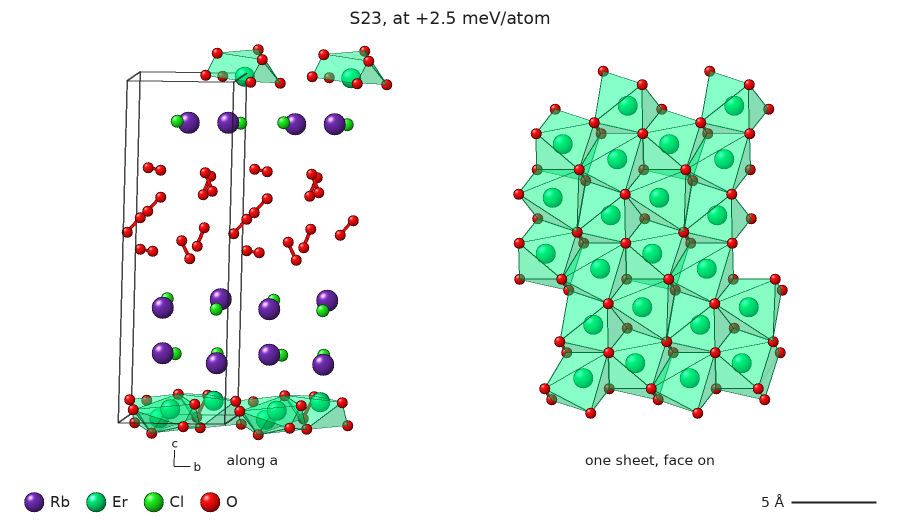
S23, at +2.5 meV/atom, seen along a (left) and as one sheet, face on (right), with its conventional cell outlined. Polyhedra are drawn round Er, and the bonds of Rb are left out.

S25, with 40 atoms in the cell that was calculated:
P1; a 6.349, b 6.585, c 20.887, α 86.3, β 83.1, γ 81.1
Rb 0.410 0.826 0.358
Rb 0.969 0.869 0.188
Rb 0.054 0.429 0.866
Rb 0.925 0.341 0.347
Rb 0.597 0.869 0.881
Rb 0.510 0.305 0.201
Er 0.991 0.446 0.053
Er 0.574 0.296 0.014
Er 0.027 0.944 0.001
Er 0.537 0.797 0.066
Cl 0.422 0.327 0.357
Cl 0.100 0.924 0.866
Cl 0.914 0.842 0.345
Cl 0.549 0.381 0.882
Cl 0.467 0.814 0.201
Cl 0.013 0.359 0.187
O 0.295 0.609 0.011
O 0.654 0.476 0.087
O 0.192 0.700 0.073
O 0.020 0.209 0.631
O 0.920 0.290 0.678
O 0.827 0.711 0.995
O 0.053 0.121 0.487
O 0.587 0.650 0.493
O 0.550 0.624 0.649
O 0.636 0.035 0.566
O 0.679 0.476 0.489
O 0.360 0.248 0.735
O 0.373 0.042 0.995
O 0.737 0.031 0.072
O 0.270 0.133 0.057
O 0.851 0.704 0.745
O 0.915 0.807 0.699
O 0.912 0.266 0.980
O 0.524 0.175 0.594
O 0.005 0.655 0.559
O 0.486 0.093 0.740
O 0.225 0.033 0.499
O 0.122 0.572 0.515
O 0.365 0.666 0.639
Rb has 1 to 4 O at 2.66–3.84 Å (uncounted ones from 3.27); Er has 6 or 7 O at 2.14–2.58 Å (uncounted ones from 2.59); O–O contacts of 1.20–1.50 Å.
Volume 21.39 Å³/atom. Energy +2.9 meV/atom.
By those neighbours, the Rb polyhedra share corners with one another and form isolated groups and chains; the Er polyhedra share corners, edges and faces with one another and form sheets; no two Cl share an anion. All the bonds between cations and anions together form isolated groups, chains and sheets.

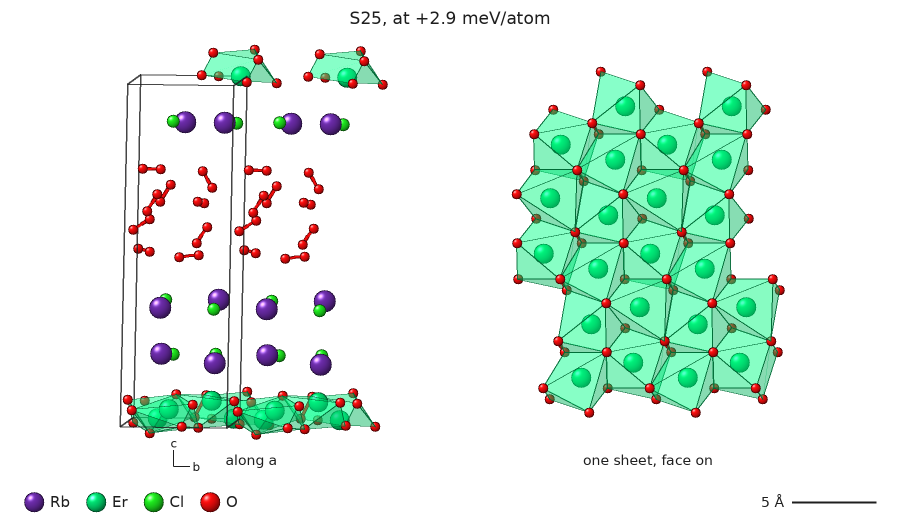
S25, at +2.9 meV/atom, seen along a (left) and as one sheet, face on (right), with its conventional cell outlined. Polyhedra are drawn round Er, and the bonds of Rb are left out.

The lowest state's formation energy from the elements is -1.530 eV per atom. It lies at +101.1 meV/atom against the lowest mixture of the competing phases that were tried.
